# Raman spectra of a single crystal: HgXe2F6, polymorph S1

The nominal charges in HgXe2F6 are Hg +2, Xe +2 and F -1.

The modes are from r²SCAN+rVV10, and the response to a field from r²SCAN, in our DFT code.

A single crystal shows a mode's Raman tensor entry by entry. With the laser polarised along i and the analyser along j, a line's area goes as the square of the entry ij, summed over a degenerate mode's partners, times (ν₀ − ν)⁴ (n + 1)/ν, as in a powder. So turning the crystal sorts the lines by symmetry. The tensors are those calculated for the Raman spectrum, in the Cartesian axes of the relaxed cell, and are printed in its log.

The largest area is that of the mode at 488 cm⁻¹ (A1) in the geometry zz, where the squared entry is 131.0932 Å⁴/amu. With that as 100, at 532 nm and 300 K, the areas are:

| cm⁻¹ | Symmetry | xx | yy | zz | yz | xz | xy |
| --- | --- | --- | --- | --- | --- | --- | --- |
| 7.8 | A1 | 0.1 | 0.0 | 0.0 | 0.0 | 0.0 | 0.0 |
| 8.7 | B1 | 0.0 | 0.0 | 0.0 | 0.0 | 0.0 | 0.0 |
| 9.5 | B2 | 0.0 | 0.0 | 0.0 | 0.0 | 0.9 | 0.0 |
| 9.7 | A2 | 0.0 | 0.0 | 0.0 | 3.9 | 0.0 | 0.0 |
| 16.7 | B2 | 0.0 | 0.0 | 0.0 | 0.0 | 0.5 | 0.0 |
| 17.3 | B2 | 0.0 | 0.0 | 0.0 | 0.0 | 0.3 | 0.0 |
| 17.5 | A1 | 0.1 | 0.0 | 0.0 | 0.0 | 0.0 | 0.0 |
| 17.7 | A2 | 0.0 | 0.0 | 0.0 | 1.8 | 0.0 | 0.0 |
| 19.2 | B1 | 0.0 | 0.0 | 0.0 | 0.0 | 0.0 | 0.0 |
| 20.3 | A1 | 0.0 | 0.4 | 1.4 | 0.0 | 0.0 | 0.0 |
| 25.2 | B2 | 0.0 | 0.0 | 0.0 | 0.0 | 0.0 | 0.0 |
| 27.5 | A1 | 0.0 | 0.0 | 0.0 | 0.0 | 0.0 | 0.0 |
| 27.8 | A2 | 0.0 | 0.0 | 0.0 | 0.1 | 0.0 | 0.0 |
| 28.0 | B1 | 0.0 | 0.0 | 0.0 | 0.0 | 0.0 | 0.0 |
| 34.0 | B2 | 0.0 | 0.0 | 0.0 | 0.0 | 0.6 | 0.0 |
| 34.3 | A1 | 0.0 | 0.0 | 0.0 | 0.0 | 0.0 | 0.0 |
| 36.3 | B1 | 0.0 | 0.0 | 0.0 | 0.0 | 0.0 | 0.0 |
| 36.9 | A1 | 0.0 | 0.5 | 0.4 | 0.0 | 0.0 | 0.0 |
| 37.2 | B2 | 0.0 | 0.0 | 0.0 | 0.0 | 0.0 | 0.0 |
| 38.5 | A2 | 0.0 | 0.0 | 0.0 | 0.1 | 0.0 | 0.0 |
| 42.5 | A1 | 0.0 | 0.0 | 0.0 | 0.0 | 0.0 | 0.0 |
| 45.0 | B2 | 0.0 | 0.0 | 0.0 | 0.0 | 0.2 | 0.0 |
| 45.3 | A2 | 0.0 | 0.0 | 0.0 | 0.2 | 0.0 | 0.0 |
| 47.8 | B1 | 0.0 | 0.0 | 0.0 | 0.0 | 0.0 | 0.0 |
| 48.5 | A1 | 0.2 | 0.1 | 0.0 | 0.0 | 0.0 | 0.0 |
| 50.7 | B2 | 0.0 | 0.0 | 0.0 | 0.0 | 0.1 | 0.0 |
| 54.1 | B2 | 0.0 | 0.0 | 0.0 | 0.0 | 0.1 | 0.0 |
| 55.2 | A1 | 0.0 | 0.1 | 0.0 | 0.0 | 0.0 | 0.0 |
| 55.6 | A2 | 0.0 | 0.0 | 0.0 | 0.0 | 0.0 | 0.0 |
| 56.0 | B1 | 0.0 | 0.0 | 0.0 | 0.0 | 0.0 | 0.0 |
| 57.8 | B2 | 0.0 | 0.0 | 0.0 | 0.0 | 0.6 | 0.0 |
| 60.5 | A1 | 0.0 | 0.2 | 0.1 | 0.0 | 0.0 | 0.0 |
| 63.0 | B1 | 0.0 | 0.0 | 0.0 | 0.0 | 0.0 | 0.0 |
| 63.4 | A1 | 0.4 | 0.1 | 0.2 | 0.0 | 0.0 | 0.0 |
| 64.5 | A2 | 0.0 | 0.0 | 0.0 | 0.0 | 0.0 | 0.0 |
| 65.9 | B2 | 0.0 | 0.0 | 0.0 | 0.0 | 0.3 | 0.0 |
| 68.9 | B2 | 0.0 | 0.0 | 0.0 | 0.0 | 0.0 | 0.0 |
| 68.9 | A2 | 0.0 | 0.0 | 0.0 | 0.1 | 0.0 | 0.0 |
| 69.3 | A1 | 0.2 | 0.1 | 0.0 | 0.0 | 0.0 | 0.0 |
| 70.2 | B2 | 0.0 | 0.0 | 0.0 | 0.0 | 0.1 | 0.0 |
| 73.3 | B1 | 0.0 | 0.0 | 0.0 | 0.0 | 0.0 | 0.0 |
| 75.0 | B2 | 0.0 | 0.0 | 0.0 | 0.0 | 0.6 | 0.0 |
| 75.5 | A1 | 1.5 | 0.1 | 0.0 | 0.0 | 0.0 | 0.0 |
| 75.7 | A2 | 0.0 | 0.0 | 0.0 | 0.0 | 0.0 | 0.0 |
| 79.3 | A1 | 0.0 | 0.0 | 0.0 | 0.0 | 0.0 | 0.0 |
| 80.6 | A1 | 0.1 | 0.0 | 0.0 | 0.0 | 0.0 | 0.0 |
| 83.9 | B2 | 0.0 | 0.0 | 0.0 | 0.0 | 0.2 | 0.0 |
| 85.6 | A1 | 0.0 | 0.0 | 0.0 | 0.0 | 0.0 | 0.0 |
| 88.6 | B2 | 0.0 | 0.0 | 0.0 | 0.0 | 0.0 | 0.0 |
| 91.2 | B2 | 0.0 | 0.0 | 0.0 | 0.0 | 0.2 | 0.0 |
| 91.3 | A1 | 0.0 | 0.0 | 0.0 | 0.0 | 0.0 | 0.0 |
| 92.8 | B1 | 0.0 | 0.0 | 0.0 | 0.0 | 0.0 | 0.0 |
| 95.9 | B2 | 0.0 | 0.0 | 0.0 | 0.0 | 0.0 | 0.0 |
| 95.9 | A1 | 0.0 | 0.0 | 0.0 | 0.0 | 0.0 | 0.0 |
| 97.3 | A2 | 0.0 | 0.0 | 0.0 | 0.0 | 0.0 | 0.0 |
| 98.3 | A1 | 0.0 | 0.0 | 0.0 | 0.0 | 0.0 | 0.0 |
| 101.1 | B2 | 0.0 | 0.0 | 0.0 | 0.0 | 0.1 | 0.0 |
| 101.2 | A1 | 0.1 | 0.0 | 0.0 | 0.0 | 0.0 | 0.0 |
| 102.4 | B1 | 0.0 | 0.0 | 0.0 | 0.0 | 0.0 | 0.2 |
| 104.4 | B2 | 0.0 | 0.0 | 0.0 | 0.0 | 0.4 | 0.0 |
| 105.8 | A1 | 0.3 | 0.0 | 0.0 | 0.0 | 0.0 | 0.0 |
| 107.7 | A2 | 0.0 | 0.0 | 0.0 | 0.0 | 0.0 | 0.0 |
| 108.2 | B2 | 0.0 | 0.0 | 0.0 | 0.0 | 0.0 | 0.0 |
| 108.5 | A1 | 0.2 | 0.0 | 0.0 | 0.0 | 0.0 | 0.0 |
| 112.7 | B1 | 0.0 | 0.0 | 0.0 | 0.0 | 0.0 | 1.1 |
| 113.8 | B2 | 0.0 | 0.0 | 0.0 | 0.0 | 0.6 | 0.0 |
| 116.5 | A2 | 0.0 | 0.0 | 0.0 | 0.1 | 0.0 | 0.0 |
| 119.2 | B1 | 0.0 | 0.0 | 0.0 | 0.0 | 0.0 | 2.2 |
| 119.6 | A1 | 0.0 | 0.0 | 0.1 | 0.0 | 0.0 | 0.0 |
| 123.2 | A2 | 0.0 | 0.0 | 0.0 | 0.4 | 0.0 | 0.0 |
| 125.3 | B2 | 0.0 | 0.0 | 0.0 | 0.0 | 1.4 | 0.0 |
| 127.2 | B1 | 0.0 | 0.0 | 0.0 | 0.0 | 0.0 | 3.9 |
| 128.0 | A1 | 12.3 | 1.9 | 2.9 | 0.0 | 0.0 | 0.0 |
| 128.8 | B1 | 0.0 | 0.0 | 0.0 | 0.0 | 0.0 | 0.0 |
| 130.8 | A1 | 1.5 | 0.2 | 0.2 | 0.0 | 0.0 | 0.0 |
| 134.7 | B2 | 0.0 | 0.0 | 0.0 | 0.0 | 18.1 | 0.0 |
| 134.8 | A2 | 0.0 | 0.0 | 0.0 | 1.3 | 0.0 | 0.0 |
| 135.8 | A1 | 0.6 | 1.5 | 1.2 | 0.0 | 0.0 | 0.0 |
| 140.1 | B2 | 0.0 | 0.0 | 0.0 | 0.0 | 8.1 | 0.0 |
| 140.7 | B1 | 0.0 | 0.0 | 0.0 | 0.0 | 0.0 | 0.0 |
| 143.8 | A2 | 0.0 | 0.0 | 0.0 | 0.2 | 0.0 | 0.0 |
| 145.2 | A1 | 0.5 | 0.2 | 0.3 | 0.0 | 0.0 | 0.0 |
| 145.4 | A2 | 0.0 | 0.0 | 0.0 | 20.8 | 0.0 | 0.0 |
| 146.9 | B2 | 0.0 | 0.0 | 0.0 | 0.0 | 5.9 | 0.0 |
| 148.6 | B1 | 0.0 | 0.0 | 0.0 | 0.0 | 0.0 | 1.5 |
| 157.3 | A2 | 0.0 | 0.0 | 0.0 | 0.0 | 0.0 | 0.0 |
| 159.4 | B1 | 0.0 | 0.0 | 0.0 | 0.0 | 0.0 | 0.0 |
| 166.4 | B1 | 0.0 | 0.0 | 0.0 | 0.0 | 0.0 | 0.0 |
| 166.5 | A2 | 0.0 | 0.0 | 0.0 | 16.4 | 0.0 | 0.0 |
| 197.5 | B2 | 0.0 | 0.0 | 0.0 | 0.0 | 0.2 | 0.0 |
| 200.0 | A1 | 0.0 | 0.0 | 0.0 | 0.0 | 0.0 | 0.0 |
| 201.2 | B2 | 0.0 | 0.0 | 0.0 | 0.0 | 0.0 | 0.0 |
| 202.2 | B1 | 0.0 | 0.0 | 0.0 | 0.0 | 0.0 | 0.0 |
| 203.0 | B2 | 0.0 | 0.0 | 0.0 | 0.0 | 0.0 | 0.0 |
| 205.5 | A1 | 0.3 | 0.0 | 0.1 | 0.0 | 0.0 | 0.0 |
| 206.4 | A1 | 0.0 | 0.0 | 0.0 | 0.0 | 0.0 | 0.0 |
| 206.7 | A2 | 0.0 | 0.0 | 0.0 | 0.2 | 0.0 | 0.0 |
| 208.8 | A1 | 0.3 | 1.0 | 0.1 | 0.0 | 0.0 | 0.0 |
| 211.4 | B2 | 0.0 | 0.0 | 0.0 | 0.0 | 1.6 | 0.0 |
| 211.7 | B2 | 0.0 | 0.0 | 0.0 | 0.0 | 1.8 | 0.0 |
| 212.7 | B1 | 0.0 | 0.0 | 0.0 | 0.0 | 0.0 | 0.0 |
| 216.5 | A1 | 0.0 | 0.4 | 0.3 | 0.0 | 0.0 | 0.0 |
| 219.1 | A2 | 0.0 | 0.0 | 0.0 | 0.5 | 0.0 | 0.0 |
| 220.9 | B2 | 0.0 | 0.0 | 0.0 | 0.0 | 0.1 | 0.0 |
| 225.4 | A1 | 0.0 | 0.2 | 0.2 | 0.0 | 0.0 | 0.0 |
| 225.5 | B1 | 0.0 | 0.0 | 0.0 | 0.0 | 0.0 | 0.0 |
| 226.2 | A2 | 0.0 | 0.0 | 0.0 | 9.9 | 0.0 | 0.0 |
| 229.4 | B2 | 0.0 | 0.0 | 0.0 | 0.0 | 0.0 | 0.0 |
| 231.6 | A2 | 0.0 | 0.0 | 0.0 | 0.0 | 0.0 | 0.0 |
| 232.9 | A1 | 0.0 | 0.1 | 0.1 | 0.0 | 0.0 | 0.0 |
| 235.8 | B2 | 0.0 | 0.0 | 0.0 | 0.0 | 0.0 | 0.0 |
| 236.6 | B1 | 0.0 | 0.0 | 0.0 | 0.0 | 0.0 | 0.0 |
| 238.0 | A1 | 0.0 | 0.0 | 0.0 | 0.0 | 0.0 | 0.0 |
| 239.3 | B2 | 0.0 | 0.0 | 0.0 | 0.0 | 0.0 | 0.0 |
| 239.7 | B1 | 0.0 | 0.0 | 0.0 | 0.0 | 0.0 | 0.0 |
| 241.1 | A2 | 0.0 | 0.0 | 0.0 | 0.1 | 0.0 | 0.0 |
| 244.5 | B1 | 0.0 | 0.0 | 0.0 | 0.0 | 0.0 | 0.0 |
| 246.5 | A2 | 0.0 | 0.0 | 0.0 | 0.0 | 0.0 | 0.0 |
| 249.5 | A2 | 0.0 | 0.0 | 0.0 | 1.4 | 0.0 | 0.0 |
| 254.6 | A1 | 0.2 | 16.2 | 9.0 | 0.0 | 0.0 | 0.0 |
| 260.8 | B1 | 0.0 | 0.0 | 0.0 | 0.0 | 0.0 | 0.2 |
| 263.3 | A2 | 0.0 | 0.0 | 0.0 | 0.9 | 0.0 | 0.0 |
| 266.7 | B2 | 0.0 | 0.0 | 0.0 | 0.0 | 0.0 | 0.0 |
| 267.9 | B1 | 0.0 | 0.0 | 0.0 | 0.0 | 0.0 | 0.0 |
| 274.4 | A2 | 0.0 | 0.0 | 0.0 | 0.0 | 0.0 | 0.0 |
| 289.5 | A1 | 0.6 | 2.2 | 1.2 | 0.0 | 0.0 | 0.0 |
| 320.0 | B2 | 0.0 | 0.0 | 0.0 | 0.0 | 0.0 | 0.0 |
| 338.9 | A1 | 0.4 | 0.5 | 0.8 | 0.0 | 0.0 | 0.0 |
| 406.9 | B2 | 0.0 | 0.0 | 0.0 | 0.0 | 0.3 | 0.0 |
| 417.0 | B2 | 0.0 | 0.0 | 0.0 | 0.0 | 0.5 | 0.0 |
| 421.1 | A1 | 0.6 | 0.8 | 3.3 | 0.0 | 0.0 | 0.0 |
| 430.3 | B2 | 0.0 | 0.0 | 0.0 | 0.0 | 0.1 | 0.0 |
| 439.0 | A1 | 0.0 | 0.1 | 0.4 | 0.0 | 0.0 | 0.0 |
| 478.9 | B2 | 0.0 | 0.0 | 0.0 | 0.0 | 0.3 | 0.0 |
| 479.4 | A1 | 1.3 | 2.7 | 32.1 | 0.0 | 0.0 | 0.0 |
| 488.4 | A1 | 1.3 | 1.7 | 100.0 | 0.0 | 0.0 | 0.0 |
| 488.7 | B2 | 0.0 | 0.0 | 0.0 | 0.0 | 0.0 | 0.0 |
| 489.2 | A1 | 0.1 | 0.1 | 7.2 | 0.0 | 0.0 | 0.0 |
| 490.1 | B2 | 0.0 | 0.0 | 0.0 | 0.0 | 0.0 | 0.0 |
| 491.4 | A1 | 0.0 | 0.0 | 2.2 | 0.0 | 0.0 | 0.0 |
| 493.1 | B2 | 0.0 | 0.0 | 0.0 | 0.0 | 0.0 | 0.0 |
| 495.5 | A1 | 0.0 | 0.0 | 1.8 | 0.0 | 0.0 | 0.0 |
| 497.8 | B2 | 0.0 | 0.0 | 0.0 | 0.0 | 0.2 | 0.0 |
| 501.4 | B2 | 0.0 | 0.0 | 0.0 | 0.0 | 0.6 | 0.0 |
| 501.7 | A1 | 0.0 | 0.1 | 1.7 | 0.0 | 0.0 | 0.0 |
| 506.8 | B2 | 0.0 | 0.0 | 0.0 | 0.0 | 0.1 | 0.0 |
| 510.5 | A1 | 0.1 | 0.2 | 2.0 | 0.0 | 0.0 | 0.0 |
| 517.4 | B2 | 0.0 | 0.0 | 0.0 | 0.0 | 0.0 | 0.0 |
| 527.7 | A1 | 0.0 | 0.0 | 0.0 | 0.0 | 0.0 | 0.0 |
| 535.3 | B2 | 0.0 | 0.0 | 0.0 | 0.0 | 0.1 | 0.0 |
| 541.6 | A1 | 0.1 | 0.0 | 0.0 | 0.0 | 0.0 | 0.0 |
| 550.7 | B2 | 0.0 | 0.0 | 0.0 | 0.0 | 0.1 | 0.0 |
| 556.9 | A1 | 0.1 | 0.0 | 0.0 | 0.0 | 0.0 | 0.0 |
| 565.5 | B2 | 0.0 | 0.0 | 0.0 | 0.0 | 0.1 | 0.0 |
| 571.4 | A1 | 0.0 | 0.0 | 0.0 | 0.0 | 0.0 | 0.0 |
| 578.7 | B2 | 0.0 | 0.0 | 0.0 | 0.0 | 0.0 | 0.0 |
| 583.5 | A1 | 0.0 | 0.0 | 0.0 | 0.0 | 0.0 | 0.0 |
| 588.5 | B2 | 0.0 | 0.0 | 0.0 | 0.0 | 0.0 | 0.0 |
| 591.1 | A1 | 0.0 | 0.0 | 0.0 | 0.0 | 0.0 | 0.0 |

The polar modes' values are for transverse waves, and a geometry that makes a longitudinal or an oblique wave would shift them.

The Raman tensors are static ones, which hold for a laser well below the crystal's electronic transitions. On its k-mesh, r²SCAN+rVV10 gives a gap of 1.69 eV and a smallest direct gap of 1.91 eV. The r²SCAN run for the field gives a gap of 1.74 eV on its own mesh. The laser's 2.33 eV is above every gap calculated here, so the crystal is likely to absorb the light and scatter it resonantly.

These gaps are only a guide to where absorption starts, since semilocal functionals tend to make gaps too small, a k-mesh can miss the band edges, and excitons are left out. The modes' frequencies and symmetries don't depend on the laser, but the strengths are those of scattering far from resonance, and a spectrum measured with this laser may have different ones.

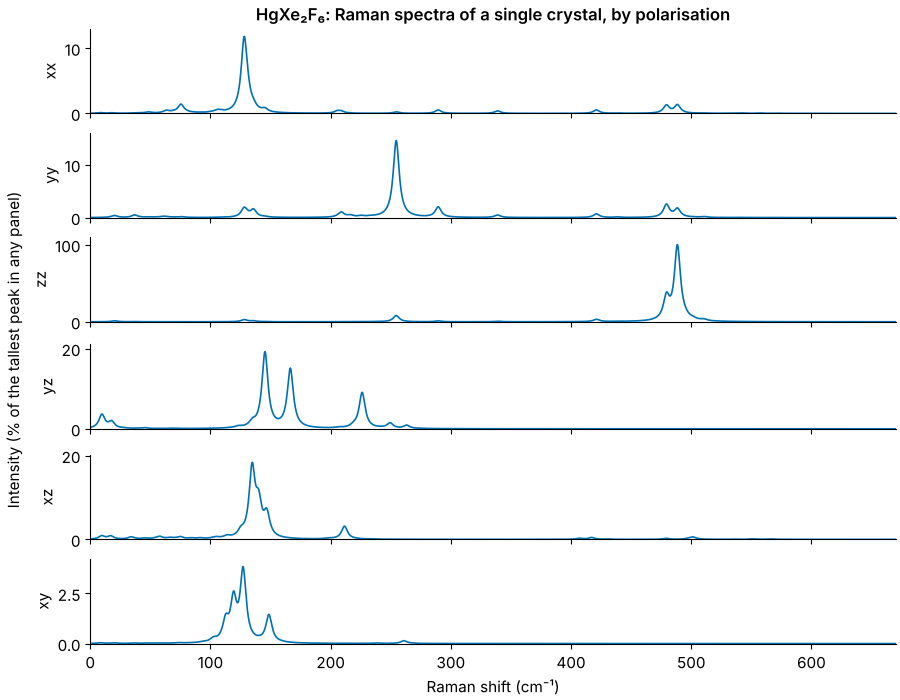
The Raman spectra of a single crystal of polymorph S1 of HgXe2F6 at 532 nm and 300 K, with resonance left out. Each panel's two letters are the Cartesian axes along which the incoming and the scattered light are polarised, and each has its own scale. Lines are drawn 6 cm⁻¹ wide.
